# Absorption with the atoms in motion: LiLaYGe3Se9Cl, polymorph F1

The nominal charges in LiLaYGe3Se9Cl are Li +1, La +3, Y +3, Ge +4, Se -2 and Cl -1.

## Absorption with the atoms in motion, of LiLaYGe3Se9Cl in polymorph F1

Structure: F1-1 (P1), 64 atoms, which stands for 84% of the polymorph's weight at 300 K; these results are for that ordering alone

Displacing a supercell's atoms lets light drive transitions that the static crystal forbids, by momentum or by symmetry, and it shifts and smears the allowed ones. So the independent-particle spectrum of the main supercell of 64 atoms, from the calculation of the gap against temperature, is compared at rest and as displaced for 300 K. Each is VASP's, in r²SCAN+rVV10 at the held density, on a 3×3×2 mesh of 9 distinct wave vectors, with Gaussians of 0.1 eV. It is used up to 3.52 eV, within which the empty bands cover every transition. The density comes from one wave vector and the mesh need not have the crystal's symmetry, so directions that should be alike can differ a little.

### At rest

The least gap on the mesh is 1.1026 eV. VASP printed these diagonal components:

```
  frequency dependent IMAGINARY DIELECTRIC FUNCTION (independent particle, no local field effects) density-density
     E(ev)      X         Y         Z
    0.500000    0.000000    0.000000    0.000000
    0.600000    0.000000    0.000000    0.000000
    0.700000    0.000000    0.000000    0.000000
    0.800000    0.000000    0.000000    0.000001
    0.900000    0.000043    0.000007    0.000389
    1.000000    0.002874    0.000617    0.019715
    1.100000    0.041285    0.015961    0.186438
    1.200000    0.205906    0.213853    0.492772
    1.300000    0.792467    1.149685    0.836008
    1.400000    1.259396    2.021615    0.802552
    1.500000    1.085640    2.087247    0.741796
    1.600000    0.920648    1.393471    1.132022
    1.700000    1.059967    0.917993    1.220848
    1.800000    0.910678    0.772964    1.020936
    1.900000    1.060460    1.076527    1.050625
    2.000000    0.866760    0.993668    0.928237
    2.100000    0.860095    1.014218    1.198694
    2.200000    0.972654    1.162611    1.996490
    2.300000    0.899169    1.190011    2.093982
    2.400000    0.971543    1.258518    1.688196
    2.500000    1.189195    1.516887    1.940396
    2.600000    1.699641    2.158493    2.445446
    2.700000    2.362796    3.124777    3.153608
    2.800000    2.590658    3.505980    3.559171
    2.900000    3.002528    3.613792    4.211749
    3.000000    3.046202    3.620110    4.873420
    3.100000    2.739570    3.546671    4.289595
    3.200000    2.883832    3.618726    3.507572
    3.300000    3.139073    3.670035    3.429776
    3.400000    3.457503    3.902895    3.418231
    3.500000    3.951376    4.313038    3.171578
```

### At 300 K, pattern 1, forward

The least gap on the mesh is 0.9131 eV. VASP printed these diagonal components:

```
  frequency dependent IMAGINARY DIELECTRIC FUNCTION (independent particle, no local field effects) density-density
     E(ev)      X         Y         Z
    0.500000    0.000000    0.000000    0.000000
    0.600000    0.000000    0.000000    0.000000
    0.700000    0.000098    0.000084    0.000111
    0.800000    0.007660    0.006201    0.009192
    0.900000    0.096799    0.073079    0.127050
    1.000000    0.310542    0.242748    0.390535
    1.100000    0.882501    0.751109    0.748020
    1.200000    1.135032    1.190101    0.818034
    1.300000    0.973647    1.550958    0.551954
    1.400000    1.179942    1.516262    0.832567
    1.500000    0.963355    1.122337    1.059235
    1.600000    0.793411    0.930755    1.421511
    1.700000    0.994158    1.143816    1.783999
    1.800000    1.015762    1.173583    1.689273
    1.900000    1.050365    1.185093    1.579024
    2.000000    1.159206    1.459969    1.794235
    2.100000    1.293529    1.696883    2.079146
    2.200000    1.443831    1.729981    2.170178
    2.300000    1.594225    1.728146    1.975818
    2.400000    1.890958    1.932387    2.128542
    2.500000    2.238285    2.335933    2.699537
    2.600000    2.481950    2.667259    3.085563
    2.700000    2.696133    2.984734    3.257364
    2.800000    2.838168    3.120065    3.782658
    2.900000    2.827717    3.307171    4.133813
    3.000000    2.840875    3.684062    4.267989
    3.100000    2.856827    3.876691    4.188941
    3.200000    3.135958    4.200719    3.910144
    3.300000    3.427558    4.445579    3.647184
    3.400000    3.730173    4.545912    3.486818
    3.500000    4.114240    4.511783    3.291051
```

### At 300 K, pattern 1, reversed

The least gap on the mesh is 0.8841 eV. VASP printed these diagonal components:

```
  frequency dependent IMAGINARY DIELECTRIC FUNCTION (independent particle, no local field effects) density-density
     E(ev)      X         Y         Z
    0.500000    0.000000    0.000000    0.000000
    0.600000    0.000005    0.000001    0.000002
    0.700000    0.001011    0.000191    0.000424
    0.800000    0.030946    0.007204    0.017418
    0.900000    0.183499    0.066178    0.170898
    1.000000    0.361478    0.260925    0.573070
    1.100000    0.791336    0.849063    1.064141
    1.200000    1.202183    1.533855    0.952577
    1.300000    1.129728    1.770600    0.868463
    1.400000    1.051131    1.361888    1.381238
    1.500000    1.172549    1.486386    1.704309
    1.600000    1.047265    1.244887    1.336645
    1.700000    1.203722    1.234893    1.363415
    1.800000    1.293846    1.359632    1.560742
    1.900000    1.098515    1.357902    1.780967
    2.000000    1.112128    1.389177    1.958203
    2.100000    1.172762    1.512991    2.403817
    2.200000    1.178580    1.683473    2.634813
    2.300000    1.312279    1.859227    2.588434
    2.400000    1.748045    2.311695    2.612410
    2.500000    2.034247    2.637247    2.916393
    2.600000    2.336390    3.152699    3.414476
    2.700000    2.545583    3.627498    3.620460
    2.800000    2.989402    3.648339    3.692432
    2.900000    3.269628    3.718238    4.186699
    3.000000    3.201069    3.794106    4.412196
    3.100000    3.355637    3.960111    3.572059
    3.200000    3.411055    3.933916    3.187218
    3.300000    3.383823    4.006748    3.116620
    3.400000    3.614411    4.170954    2.929944
    3.500000    3.858334    4.378962    3.018392
```

### At 300 K, pattern 2, forward

The least gap on the mesh is 0.8972 eV. VASP printed these diagonal components:

```
  frequency dependent IMAGINARY DIELECTRIC FUNCTION (independent particle, no local field effects) density-density
     E(ev)      X         Y         Z
    0.500000    0.000000    0.000000    0.000000
    0.600000    0.000001    0.000001    0.000002
    0.700000    0.000151    0.000223    0.000412
    0.800000    0.006780    0.008805    0.016389
    0.900000    0.063329    0.068231    0.118450
    1.000000    0.303862    0.323333    0.313554
    1.100000    1.301558    1.517167    0.925205
    1.200000    1.805466    2.997200    1.240927
    1.300000    1.266686    2.675167    1.297415
    1.400000    0.971854    1.322736    1.146641
    1.500000    0.978587    1.116870    1.213903
    1.600000    0.948779    1.146817    1.690765
    1.700000    0.944343    1.153318    1.510765
    1.800000    1.090649    1.114073    1.518158
    1.900000    1.103577    1.248600    1.982946
    2.000000    1.016327    1.555941    2.180188
    2.100000    1.204482    1.993367    2.086297
    2.200000    1.504775    2.419286    2.213574
    2.300000    1.895960    2.852528    2.518907
    2.400000    2.358514    3.326746    2.756944
    2.500000    2.720059    3.734079    2.792860
    2.600000    2.742890    3.519760    2.785397
    2.700000    2.699141    3.377926    3.273007
    2.800000    2.862315    3.454074    3.897307
    2.900000    2.845858    3.440643    4.292083
    3.000000    2.863284    3.432447    4.001190
    3.100000    2.991517    3.509565    3.464370
    3.200000    3.170417    3.696942    3.342922
    3.300000    3.512259    3.922181    3.331082
    3.400000    3.785845    4.152941    3.249344
    3.500000    4.125866    4.597206    3.161859
```

### At 300 K, pattern 2, reversed

The least gap on the mesh is 0.9875 eV. VASP printed these diagonal components:

```
  frequency dependent IMAGINARY DIELECTRIC FUNCTION (independent particle, no local field effects) density-density
     E(ev)      X         Y         Z
    0.500000    0.000000    0.000000    0.000000
    0.600000    0.000000    0.000000    0.000000
    0.700000    0.000000    0.000000    0.000002
    0.800000    0.000023    0.000093    0.000719
    0.900000    0.002093    0.004560    0.033141
    1.000000    0.039882    0.057743    0.311608
    1.100000    0.157988    0.278731    0.853010
    1.200000    0.342313    0.680610    0.841453
    1.300000    0.727637    1.376059    0.623633
    1.400000    0.794786    1.603121    0.780435
    1.500000    0.815182    1.295997    1.168826
    1.600000    1.148018    1.162475    1.294216
    1.700000    1.213842    1.241198    1.115535
    1.800000    1.209683    1.236921    1.160075
    1.900000    1.312757    1.328326    1.228754
    2.000000    1.155815    1.476423    1.393125
    2.100000    1.036290    1.598615    1.675691
    2.200000    1.192136    1.611280    1.908626
    2.300000    1.399150    1.711692    2.295779
    2.400000    1.622275    1.952408    2.635007
    2.500000    1.777838    2.252168    2.904806
    2.600000    2.063513    2.638098    3.164426
    2.700000    2.358224    3.045177    3.734778
    2.800000    2.658074    3.126539    4.176496
    2.900000    3.086019    3.109445    4.537521
    3.000000    3.334365    3.255319    4.628002
    3.100000    3.208269    3.592167    4.334940
    3.200000    3.284584    4.112288    3.956977
    3.300000    3.465055    4.579439    3.486566
    3.400000    3.755808    4.584405    3.198462
    3.500000    4.001836    4.688714    3.029077
```

### The onset and the weight

VASP's data file has the same curves more finely. Averaged over the three directions, over steps of 0.02 eV, and over each pair of arrangements, they are:

```
E (eV), at rest, pattern 1, pattern 2
0.68 0.0000 0.0001 0.0001
0.70 0.0000 0.0003 0.0001
0.72 0.0000 0.0008 0.0003
0.74 0.0000 0.0018 0.0008
0.76 0.0000 0.0037 0.0016
0.78 0.0000 0.0072 0.0030
0.80 0.0000 0.0133 0.0056
0.82 0.0000 0.0232 0.0095
0.84 0.0000 0.0380 0.0154
0.86 0.0000 0.0588 0.0236
0.88 0.0000 0.0862 0.0345
0.90 0.0001 0.1199 0.0485
0.92 0.0004 0.1589 0.0666
0.94 0.0009 0.2018 0.0900
0.96 0.0020 0.2481 0.1217
0.98 0.0041 0.2990 0.1655
1.00 0.0079 0.3573 0.2264
1.02 0.0142 0.4276 0.3089
1.04 0.0239 0.5136 0.4156
1.06 0.0380 0.6160 0.5447
1.08 0.0571 0.7304 0.6894
1.10 0.0816 0.8470 0.8384
1.12 0.1114 0.9536 0.9790
1.14 0.1467 1.0387 1.1002
1.16 0.1887 1.0962 1.1963
1.18 0.2401 1.1269 1.2673
1.20 0.3054 1.1380 1.3170
1.22 0.3902 1.1390 1.3499
1.24 0.4984 1.1378 1.3682
1.26 0.6293 1.1379 1.3715
1.28 0.7759 1.1393 1.3578
1.30 0.9253 1.1409 1.3269
1.32 1.0625 1.1433 1.2821
1.34 1.1761 1.1496 1.2303
1.36 1.2612 1.1641 1.1794
1.38 1.3205 1.1886 1.1361
1.40 1.3603 1.2206 1.1040
1.42 1.3851 1.2532 1.0835
1.44 1.3947 1.2775 1.0735
1.46 1.3854 1.2863 1.0729
1.48 1.3544 1.2766 1.0813
1.50 1.3043 1.2507 1.0988
1.52 1.2452 1.2152 1.1244
1.54 1.1913 1.1782 1.1553
1.56 1.1552 1.1480 1.1868
1.58 1.1425 1.1309 1.2136
1.60 1.1492 1.1301 1.2311
1.62 1.1632 1.1458 1.2375
1.64 1.1697 1.1747 1.2336
1.66 1.1569 1.2118 1.2229
1.68 1.1208 1.2510 1.2093
1.70 1.0658 1.2869 1.1967
1.72 1.0031 1.3157 1.1881
1.74 0.9464 1.3358 1.1852
1.76 0.9074 1.3470 1.1895
1.78 0.8927 1.3507 1.2018
1.80 0.9028 1.3486 1.2220
1.82 0.9326 1.3433 1.2490
1.84 0.9733 1.3374 1.2802
1.86 1.0145 1.3338 1.3122
1.88 1.0462 1.3349 1.3418
1.90 1.0613 1.3424 1.3672
1.92 1.0565 1.3571 1.3883
1.94 1.0339 1.3789 1.4064
1.96 0.9995 1.4071 1.4237
1.98 0.9619 1.4408 1.4422
2.00 0.9304 1.4790 1.4631
2.02 0.9122 1.5205 1.4867
2.04 0.9120 1.5641 1.5126
2.06 0.9314 1.6084 1.5400
2.08 0.9699 1.6519 1.5689
2.10 1.0252 1.6929 1.5993
2.12 1.0933 1.7296 1.6321
2.14 1.1692 1.7603 1.6686
2.16 1.2463 1.7834 1.7099
2.18 1.3175 1.7985 1.7566
2.20 1.3761 1.8065 1.8086
2.22 1.4169 1.8095 1.8650
2.24 1.4374 1.8110 1.9246
2.26 1.4380 1.8148 1.9862
2.28 1.4218 1.8247 2.0489
2.30 1.3941 1.8437 2.1124
2.32 1.3616 1.8738 2.1769
2.34 1.3312 1.9159 2.2425
2.36 1.3093 1.9697 2.3092
2.38 1.3005 2.0334 2.3761
2.40 1.3071 2.1042 2.4418
2.42 1.3295 2.1790 2.5046
2.44 1.3664 2.2546 2.5626
2.46 1.4161 2.3295 2.6145
2.48 1.4773 2.4033 2.6592
2.50 1.5496 2.4770 2.6965
2.52 1.6334 2.5520 2.7268
2.54 1.7298 2.6287 2.7516
2.56 1.8398 2.7064 2.7730
2.58 1.9640 2.7831 2.7943
2.60 2.1020 2.8560 2.8195
2.62 2.2525 2.9226 2.8522
2.64 2.4124 2.9816 2.8951
2.66 2.5760 3.0332 2.9490
2.68 2.7349 3.0791 3.0124
2.70 2.8788 3.1219 3.0814
2.72 2.9980 3.1642 3.1509
2.74 3.0869 3.2076 3.2158
2.76 3.1465 3.2527 3.2727
2.78 3.1859 3.2988 3.3210
2.80 3.2192 3.3451 3.3622
2.82 3.2612 3.3910 3.3999
2.84 3.3224 3.4366 3.4372
2.86 3.4054 3.4823 3.4758
2.88 3.5047 3.5283 3.5150
2.90 3.6088 3.5737 3.5515
2.92 3.7048 3.6163 3.5810
2.94 3.7814 3.6528 3.5997
2.96 3.8315 3.6799 3.6057
2.98 3.8525 3.6955 3.5999
3.00 3.8450 3.6994 3.5855
3.02 3.8116 3.6933 3.5667
3.04 3.7566 3.6803 3.5479
3.06 3.6855 3.6641 3.5322
3.08 3.6058 3.6482 3.5217
3.10 3.5258 3.6353 3.5172
3.12 3.4544 3.6269 3.5192
3.14 3.3982 3.6231 3.5280
3.16 3.3607 3.6233 3.5438
3.18 3.3415 3.6259 3.5663
3.20 3.3373 3.6299 3.5942
3.22 3.3434 3.6347 3.6251
3.24 3.3556 3.6406 3.6555
3.26 3.3716 3.6483 3.6819
3.28 3.3906 3.6586 3.7021
3.30 3.4132 3.6714 3.7158
3.32 3.4403 3.6859 3.7253
3.34 3.4722 3.7012 3.7342
3.36 3.5087 3.7164 3.7463
3.38 3.5491 3.7312 3.7641
3.40 3.5930 3.7465 3.7881
3.42 3.6395 3.7632 3.8170
3.44 3.6872 3.7827 3.8483
3.46 3.7338 3.8058 3.8793
3.48 3.7764 3.8326 3.9081
3.50 3.8113 3.8622 3.9339
```

Each is summed from zero, a row standing for 0.01 eV on either side, and the table gives the photon energy by which the area reaches each value. Areas are used since the mesh leaves spikes in the curve itself.

| Area under ε₂ from zero (eV) | Reached at rest by (eV) | At 300 K, pattern 1 (eV) | At 300 K, pattern 2 (eV) | Shift (meV) |
| --- | --- | --- | --- | --- |
| 0.01 | 1.151 | 0.928 | 0.980 | −197 ± 26 |
| 0.03 | 1.224 | 1.003 | 1.048 | −198 ± 23 |
| 0.1 | 1.321 | 1.115 | 1.137 | −195 ± 11 |
| 0.3 | 1.473 | 1.296 | 1.291 | −180 ± 3 |
| 1 | 2.138 | 1.861 | 1.879 | −268 ± 9 |
| 3 | 3.013 | 2.793 | 2.780 | −226 ± 7 |

The area in each window, in eV, shows how the motion changes the absorption there.

| Window (eV) | At rest | At 300 K |
| --- | --- | --- |
| 0.5 to 1.0 | 0.0002 | 0.0214 ± 0.0074 |
| 1.0 to 1.5 | 0.3357 | 0.5228 ± 0.0039 |
| 1.5 to 2.0 | 0.5282 | 0.6370 ± 0.0072 |
| 2.0 to 2.5 | 0.6300 | 0.9725 ± 0.0313 |
| 2.5 to 3.0 | 1.4546 | 1.5996 ± 0.0019 |
| 3.0 to 3.5 | 1.7676 | 1.8404 ± 0.0046 |

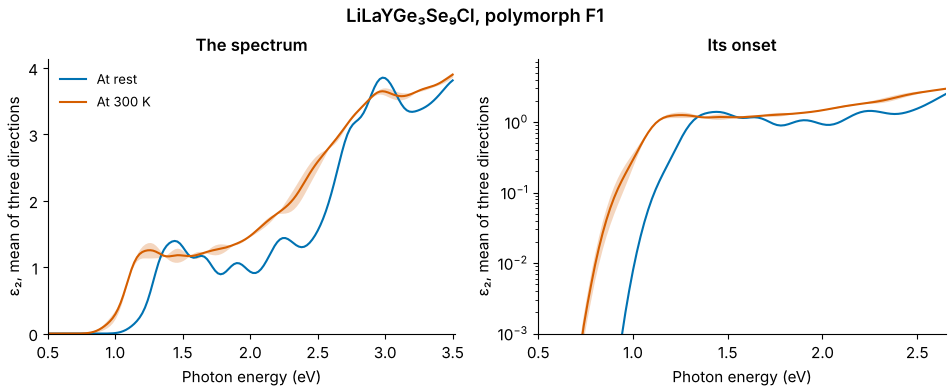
The imaginary part of the permittivity in a supercell of 64 atoms, at rest and displaced as at 300 K, on a linear and a logarithmic scale. The shading spans the two pairs of arrangements. Both curves have the same Gaussian smearing of 0.1 eV.

### Limits

The mesh's least gap at rest is 1.10 eV, against 0.73 eV at the wave vectors where the gap's shift is followed. A mesh this coarse can leave false peaks in either curve, and no finer one was tried.

The smallest areas can follow the smearing's tail and each arrangement's outermost levels, whose least gaps on the mesh are 0.91, 0.88, 0.90 and 0.99 eV. Those depend on the supercell's size, so these shifts aren't the gap's.

Electrons and holes don't interact, the gap is that of r²SCAN+rVV10, and spin–orbit coupling, thermal expansion and polar waves longer than the supercell are left out.

The bars are half the difference between two pairs of arrangements, and at least one in the last digit. They cover sampling alone, and two pairs can agree by chance.

The displacements are those of PET-MAD's harmonic phonons, and DFT's restoring work on them is 1.10 times the harmonic one.

### Wall time and hardware

VASP, r²SCAN+rVV10, self-consistent density and optical spectrum of a supercell of 64 atoms: 28 min of wall time in one run, on 60 virtual x86-64 CPUs of shared hosts, with one rank on each or on every other one
VASP, r²SCAN+rVV10, self-consistent density and optical spectrum of a supercell of 64 atoms: a median of 69 min of wall time each (61 to 93 over 4 runs, to the nearest minute), on 16 virtual x86-64 CPUs of shared hosts
